# Inelastic neutron scattering: In3Ag3N4O16, polymorph S7

The nominal charges in In3Ag3N4O16 are In +3, Ag +1, N +5 and O -2.

The phonons here are calculated in the learned interatomic potential that was used for the structure search.

A neutron that creates a phonon loses that phonon's energy, so the scattering at each momentum transfer Q maps the spectrum. For one mode of angular frequency ω and eigenvector e, the strength is |Σ b·exp(−Q·U·Q/2)·(Q·e)/√m|²·(n + 1)·ħ/(2ω). Σ runs over the primitive cell's N atoms, b is the natural element's coherent scattering length in pymatgen's table, U the atom's mean square displacement, m its mass and n the mode's occupation. The dynamical matrix is taken at Q with the atoms' positions in its phases, so e already holds the phase factor through which the atoms interfere. S(Q, E) is the sum of the strengths in an energy bin, averaged over the directions of Q, and divided by N and by the bin's width. Modes under 0.1 THz are left out.

## Polymorph S7

The phonons are the learned potential's, from a supercell of 3224 atoms. In each of 40 shells of Q, 0.25 1/Å thick, 100 vectors were drawn at random. The table gives S(Q, E) in thousandths of fm² per meV and atom, averaged over ranges of Q in 1/Å. Empty rows are skipped. Below the optical modes the scattering comes from few of the vectors, and is the least sure. Warming fills the low modes, but its thermal factor also weakens every one-phonon line, so the warm spectrum can lie under the cold one at high energies.

| Energy (meV) | 20 K, Q 0 to 2 | 20 K, Q 2 to 4 | 20 K, Q 4 to 6 | 20 K, Q 6 to 8 | 20 K, Q 8 to 10 | 300 K, Q 2 to 10 |
| --- | --- | --- | --- | --- | --- | --- |
| 0.0 to 2.6 | 1.9 | 21.0 | 54.2 | 95.6 | 123.3 | 272.4 |
| 2.6 to 5.2 | 6.9 | 73.6 | 181.8 | 356.4 | 446.2 | 598.7 |
| 5.2 to 7.7 | 7.2 | 60.5 | 164.4 | 295.6 | 385.5 | 350.9 |
| 7.7 to 10.3 | 6.5 | 48.5 | 118.7 | 218.3 | 292.9 | 211.9 |
| 10.3 to 12.9 | 7.4 | 44.5 | 113.6 | 216.0 | 260.7 | 168.9 |
| 12.9 to 15.5 | 9.7 | 43.3 | 114.1 | 211.8 | 259.6 | 140.1 |
| 15.5 to 18.1 | 9.1 | 37.6 | 104.5 | 200.3 | 233.8 | 123.1 |
| 18.1 to 20.6 | 9.1 | 35.1 | 105.9 | 197.7 | 228.0 | 117.9 |
| 20.6 to 23.2 | 7.2 | 32.0 | 87.4 | 168.9 | 200.5 | 91.8 |
| 23.2 to 25.8 | 4.3 | 17.8 | 49.2 | 89.6 | 109.9 | 46.1 |
| 25.8 to 28.4 | 2.5 | 10.7 | 27.7 | 51.2 | 63.6 | 25.5 |
| 28.4 to 31.0 | 4.0 | 20.8 | 51.0 | 95.3 | 123.2 | 48.8 |
| 31.0 to 33.6 | 2.0 | 8.4 | 21.5 | 42.7 | 55.2 | 21.8 |
| 33.6 to 36.1 | 0.7 | 3.9 | 8.8 | 16.9 | 22.7 | 9.9 |
| 38.7 to 41.3 | 0.2 | 2.0 | 5.1 | 10.1 | 13.5 | 6.2 |
| 41.3 to 43.9 | 0.1 | 1.0 | 2.5 | 4.2 | 6.6 | 3.0 |
| 43.9 to 46.5 | 0.1 | 1.0 | 2.6 | 4.9 | 6.1 | 2.9 |
| 46.5 to 49.0 | 0.3 | 2.0 | 5.1 | 9.3 | 12.4 | 5.5 |
| 49.0 to 51.6 | 0.3 | 2.2 | 6.0 | 11.3 | 15.8 | 6.8 |
| 51.6 to 54.2 | 0.4 | 2.5 | 6.5 | 11.6 | 18.4 | 7.5 |
| 54.2 to 56.8 | 0.5 | 3.0 | 8.3 | 13.9 | 22.0 | 8.8 |
| 56.8 to 59.4 | 0.5 | 2.7 | 6.8 | 11.6 | 18.1 | 7.2 |
| 59.4 to 61.9 | 0.2 | 1.4 | 3.9 | 6.6 | 9.0 | 4.0 |
| 61.9 to 64.5 | 0.6 | 2.6 | 6.9 | 12.8 | 18.6 | 7.7 |
| 64.5 to 67.1 | 0.1 | 0.6 | 1.2 | 1.8 | 3.5 | 1.3 |
| 67.1 to 69.7 | 0.1 | 0.4 | 1.1 | 2.2 | 2.2 | 1.1 |
| 69.7 to 72.3 | 0.1 | 0.6 | 1.7 | 2.8 | 4.6 | 1.8 |
| 72.3 to 74.8 | 0.2 | 1.4 | 3.7 | 6.1 | 9.1 | 3.8 |
| 74.8 to 77.4 | 0.4 | 2.1 | 5.7 | 9.7 | 14.3 | 5.8 |
| 77.4 to 80.0 | 0.2 | 1.1 | 3.0 | 5.2 | 8.3 | 3.2 |
| 80.0 to 82.6 | 0.3 | 1.4 | 3.8 | 6.7 | 9.6 | 3.9 |
| 87.7 to 90.3 | 1.3 | 5.7 | 28.8 | 43.9 | 56.7 | 16.1 |
| 90.3 to 92.9 | 0.9 | 3.7 | 18.7 | 28.2 | 35.0 | 8.2 |
| 92.9 to 95.5 | 0.6 | 2.5 | 13.6 | 20.5 | 27.4 | 7.7 |
| 100.7 to 103.2 | 1.1 | 17.1 | 52.4 | 83.8 | 117.7 | 33.5 |
| 129.0 to 131.6 | 0.4 | 1.5 | 4.4 | 6.8 | 9.6 | 1.8 |
| 131.6 to 134.2 | 0.6 | 1.9 | 6.4 | 9.6 | 13.5 | 3.3 |
| 134.2 to 136.8 | 0.6 | 1.7 | 6.3 | 9.4 | 13.5 | 3.8 |
| 160.0 to 162.6 | 0.2 | 2.0 | 3.5 | 5.9 | 11.0 | 2.2 |
| 162.6 to 165.2 | 0.2 | 2.8 | 4.7 | 8.2 | 14.2 | 3.6 |
| 165.2 to 167.8 | 0.3 | 3.3 | 5.3 | 9.7 | 17.7 | 4.6 |
| 167.8 to 170.3 | 0.2 | 2.4 | 3.9 | 6.6 | 13.0 | 3.5 |
| 170.3 to 172.9 | 0.3 | 4.3 | 6.5 | 11.5 | 22.6 | 5.3 |
| 172.9 to 175.5 | 0.2 | 3.4 | 5.3 | 9.4 | 18.2 | 4.6 |
| 175.5 to 178.1 | 0.2 | 3.3 | 5.0 | 9.4 | 18.5 | 4.6 |
| 178.1 to 180.7 | 0.0 | 0.7 | 0.9 | 1.9 | 2.9 | 0.8 |
| 180.7 to 183.2 | 0.3 | 3.6 | 5.4 | 10.5 | 20.1 | 5.1 |
| 183.2 to 185.8 | 0.3 | 4.0 | 5.9 | 10.5 | 22.1 | 4.7 |
| 185.8 to 188.4 | 0.1 | 1.9 | 2.9 | 5.1 | 8.8 | 2.1 |
| 188.4 to 191.0 | 0.0 | 0.0 | 0.0 | 0.0 | 0.0 | 0.0 |

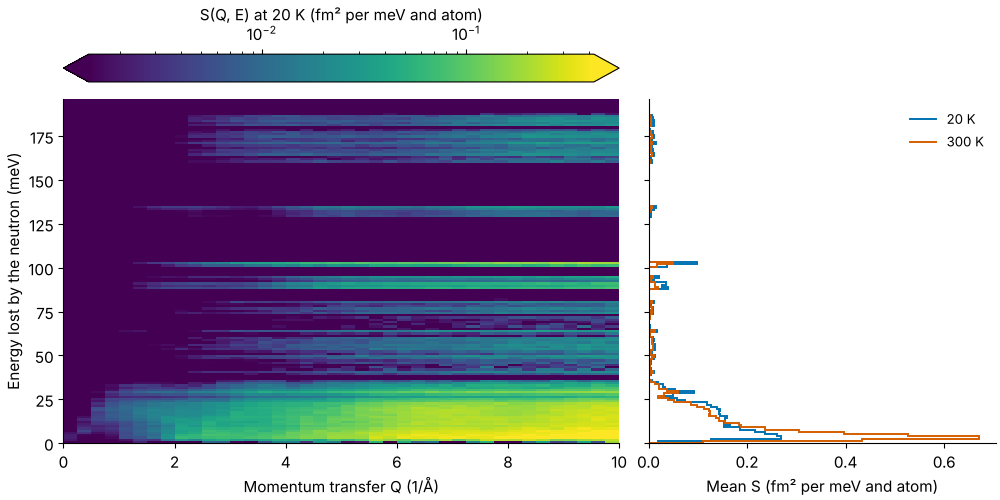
The coherent one-phonon scattering by a powder of S7 at 20 K (left, on a logarithmic scale), and its mean over Q from 2 to 10 1/Å at two temperatures (right). The speckle comes from sampling 100 vectors in each shell of Q.

These are the peaks of the mean spectrum at 20 K. A peak is a bin, 1.29 meV wide, that stands over three combined standard errors above the dip between it and any higher one. The search starts after the first bin that lies wholly above 0.1 THz, and at most the ten highest are listed.

| Energy (meV) | THz | S (fm² per meV and atom) | Standard error of S over ten batches of directions |
| --- | --- | --- | --- |
| 3.2 | 0.78 | 0.2678 | ±0.0064 |
| 29.0 | 7.02 | 0.0919 | ±0.0014 |
| 49.7 | 12.01 | 0.0137 | ±0.0003 |
| 63.9 | 15.44 | 0.0167 | ±0.0006 |
| 88.4 | 21.37 | 0.0398 | ±0.0008 |
| 91.0 | 22.00 | 0.0355 | ±0.0006 |
| 94.8 | 22.93 | 0.0204 | ±0.0003 |
| 102.6 | 24.81 | 0.0979 | ±0.0016 |
| 134.8 | 32.61 | 0.0154 | ±0.0002 |
| 171.0 | 41.34 | 0.0149 | ±0.0004 |

## Limits

As a test, six supercells were drawn from the harmonic phonons' own distribution of displacements, with zero-point motion. This is the rms force that the harmonic constants miss in them, as a share of the whole, at the first of 100, 300 and 600 K where it passes 40%. The test's supercell is smaller than the phonons', and has harmonic constants of its own. A large share need not shift an element's mean frequency much.

| T (K) | All atoms of S7 | N | O | Ag | In |
| --- | --- | --- | --- | --- | --- |
| 300 | 49% | 30% | 59% | 66% | 28% |

The bars cover the sampling alone. Incoherent scattering, absorption, scattering by several phonons and the modes' widths are left out, as is which Q and E an instrument can reach. In S7 49% of the rms force at 300 K isn't harmonic, so its values at that temperature and above are rough. No separate long-range electric term is added to the phonons, so the splitting of longitudinal from transverse optical modes is missing at Γ and rough near it. Neutrons are strongly absorbed by natural In, and that absorption is left out.
